# Charges and bonding: Sc3Si2As3F32, polymorph S1

The nominal charges in Sc3Si2As3F32 are Sc +3, Si +4, As +5 and F -1.

It is one ordered structure, in space group P1.

Bader's analysis divides space at the surfaces across which the electron density has no gradient, so that each nucleus has a basin. The basins were found in the density of all electrons, rebuilt from the projector-augmented waves, with the weights of Yu and Trinkle in critic2. The smooth valence density was then added up in them, since a grid can't resolve the cusps at the nuclei.

The cell has 40 atoms, and these vectors in Å, which fix the axes x, y and z and all fractional coordinates: a₁ = (7.3033, 0.0877, 0.0041); a₂ = (2.2673, 7.3738, -0.0162); a₃ = (3.4845, 1.6600, 10.4817). The density is that of r²SCAN+rVV10 in VASP at 600 eV, on a 3×3×2 mesh of k-points, and is tabulated on a grid of 108×120×160 points.

```
       N       E                     dE             d eps       ncg     rms          rms(c)
DAV:   1    -0.316081622228E+03   -0.31608E+03   -0.68527E+00  6480   0.195E+01    0.382E+00
DAV:   2    -0.315931591291E+03    0.15003E+00   -0.67151E-01  6992   0.665E+00    0.258E+00
DAV:   3    -0.315927287129E+03    0.43042E-02   -0.11828E-01  7056   0.231E+00    0.123E+00
DAV:   4    -0.315927433501E+03   -0.14637E-03   -0.21288E-02  6832   0.135E+00    0.290E-01
DAV:   5    -0.315926884616E+03    0.54889E-03   -0.56162E-03  7464   0.607E-01    0.947E-02
DAV:   6    -0.315926867435E+03    0.17180E-04   -0.10091E-03  6976   0.264E-01    0.487E-02
DAV:   7    -0.315926821059E+03    0.46377E-04   -0.69374E-05  4736   0.107E-01    0.242E-02
DAV:   8    -0.315926777121E+03    0.43938E-04   -0.59726E-05  4336   0.897E-02    0.101E-02
DAV:   9    -0.315926762386E+03    0.14735E-04   -0.78764E-05  4296   0.611E-02    0.616E-03
DAV:  10    -0.315926756217E+03    0.61683E-05   -0.11209E-05  2696   0.350E-02
   1 F= -.31592676E+03 E0= -.31592676E+03  d E =-.116640E-26
```

This is critic2's table, with the atoms in order of atomic number. Volumes are in bohr³, each of 0.14818 Å³. The last column has the valence electrons in each basin, and the columns cp, ncp and mult, which label the sites, aren't used. Nor are Pop and Lap, the sums of the whole density and its Laplacian, which the cusps spoil.

```
* Integrated atomic properties
# Integrable properties 1 to 4
# Id   cp   ncp   Name  Z   mult     Volume            Pop             Lap          electrons
  1    1    1      F    9   --   9.68509918E+01  9.67118011E+00 -5.59799402E+00  7.64200459E+00
  2    2    2      F    9   --   1.18835960E+02  9.84504841E+00  1.02560142E-01  7.81938504E+00
  3    3    3      F    9   --   1.38426709E+02  9.60314911E+00  1.92437447E-01  7.63722863E+00
  4    4    4      F    9   --   1.08664259E+02  9.68790303E+00 -3.20587012E-02  7.68501182E+00
  5    5    5      F    9   --   1.01272210E+02  9.68291970E+00  3.39556418E+00  7.72073366E+00
  6    6    6      F    9   --   1.06454557E+02  9.76098448E+00  4.52639647E-01  7.74684855E+00
  7    7    7      F    9   --   1.06499723E+02  9.79675071E+00  4.24714974E-02  7.74534486E+00
  8    8    8      F    9   --   9.23714143E+01  9.80136800E+00  1.99750573E-03  7.72052205E+00
  9    9    9      F    9   --   9.44488620E+01  9.73927954E+00  2.26338416E-02  7.68395449E+00
  10   10   10     F    9   --   1.38370510E+02  9.83664013E+00  1.53244067E-01  7.81915443E+00
  11   11   11     F    9   --   9.77701305E+01  9.68342486E+00 -3.52433835E-01  7.67523537E+00
  12   12   12     F    9   --   8.68955887E+01  9.64498693E+00 -1.66600194E+00  7.71526106E+00
  13   13   13     F    9   --   9.19374739E+01  9.69415471E+00  4.82823110E-02  7.73285770E+00
  14   14   14     F    9   --   1.45064303E+02  9.80687293E+00 -6.25928943E-01  7.81770460E+00
  15   15   15     F    9   --   1.15447686E+02  9.83955547E+00 -4.28656571E-02  7.81772593E+00
  16   16   16     F    9   --   9.76975876E+01  9.85099801E+00  2.99672890E-01  7.83546403E+00
  17   17   17     F    9   --   1.17882871E+02  9.79015648E+00  5.10160233E-01  7.82169418E+00
  18   18   18     F    9   --   1.28128342E+02  9.80672427E+00  1.47935860E+00  7.82787232E+00
  19   19   19     F    9   --   8.40745948E+01  9.68149891E+00 -1.55339760E+00  7.70728813E+00
  20   20   20     F    9   --   1.01103726E+02  9.78952612E+00 -2.92643075E-01  7.72629503E+00
  21   21   21     F    9   --   9.55539751E+01  9.69240764E+00  1.33504239E-01  7.73228390E+00
  22   22   22     F    9   --   9.92497276E+01  9.76469742E+00  4.22468380E-01  7.73647826E+00
  23   23   23     F    9   --   9.20514387E+01  9.71776950E+00  2.45134407E-01  7.71750630E+00
  24   24   24     F    9   --   1.08096094E+02  9.61197646E+00  4.50970066E-01  7.64796155E+00
  25   25   25     F    9   --   1.05920614E+02  9.68059525E+00 -4.87717101E-01  7.66518873E+00
  26   26   26     F    9   --   1.35970502E+02  9.70009219E+00 -9.80481890E-01  7.65341083E+00
  27   27   27     F    9   --   1.08276059E+02  9.61946277E+00  6.65078680E-02  7.65094579E+00
  28   28   28     F    9   --   1.36456957E+02  9.79675573E+00  1.62516050E-01  7.82425603E+00
  29   29   29     F    9   --   1.16713303E+02  9.74024612E+00 -1.57046504E+00  7.66799481E+00
  30   30   30     F    9   --   8.62926636E+01  9.66028187E+00 -9.04068949E-02  7.71032513E+00
  31   31   31     F    9   --   1.10396458E+02  9.66814209E+00  2.18156079E+00  7.65568391E+00
  32   32   32     F    9   --   1.21266987E+02  9.62934335E+00  1.51966126E+00  7.64534089E+00
  33   33   33     Si   14  --   1.87086406E+01  1.07600465E+01 -7.72253626E-02  7.02392399E-01
  34   34   34     Si   14  --   1.90226847E+01  1.04952871E+01 -2.99501306E-01  7.04183863E-01
  35   35   35     Sc   21  --   5.56502801E+01  1.83186928E+01  1.50506564E-01  8.71488816E+00
  36   36   36     Sc   21  --   5.64030325E+01  1.81053559E+01  1.76593146E-01  8.72742336E+00
  37   37   37     Sc   21  --   5.65183818E+01  1.80422783E+01 -5.87941678E-01  8.71323885E+00
  38   38   38     As   33  --   3.45575208E+01  2.88009046E+01  3.55734624E+00  1.17410736E+01
  39   39   39     As   33  --   3.51914018E+01  3.48332020E+01 -1.55590113E+00  1.17467235E+01
  40   40   40     As   33  --   3.53597305E+01  2.91127798E+01  4.51727841E-02  1.17451132E+01
------------------------------------------------------------------------------------------------
  Sum                            3.79585395E+03  4.79763439E+02  3.82684856E-12  3.10000000E+02
```

critic2 took 6.3 s, reading the grids included, with 16 threads (AMD EPYC).

The basins hold 310.000 of the cell's 310 valence electrons, and fill 562.49 of its 562.49 Å³. An atom's charge is the valence count that the calculation gives it, less the electrons N in its basin. Its radius is that of a sphere of the basin's volume.

| Site | Atoms | Fractional position | Valence | N | Charge (e) | Volume (Å³) | Radius (Å) |
| --- | --- | --- | --- | --- | --- | --- | --- |
| Sc1 | 1 | 0.854 0.920 0.505 | 11 | 8.715 | +2.285 | 8.25 | 1.25 |
| Sc2 | 1 | 0.271 0.601 0.453 | 11 | 8.727 | +2.273 | 8.36 | 1.26 |
| Sc3 | 1 | 0.318 0.076 0.477 | 11 | 8.713 | +2.287 | 8.38 | 1.26 |
| Si1 | 1 | 0.031 0.051 0.161 | 4 | 0.702 | +3.298 | 2.77 | 0.87 |
| Si2 | 1 | 0.958 0.620 0.906 | 4 | 0.704 | +3.296 | 2.82 | 0.88 |
| As1 | 1 | 0.696 0.458 0.534 | 15 | 11.741 | +3.259 | 5.12 | 1.07 |
| As2 | 1 | 0.425 0.932 0.806 | 15 | 11.747 | +3.253 | 5.21 | 1.08 |
| As3 | 1 | 0.400 0.377 0.154 | 15 | 11.745 | +3.255 | 5.24 | 1.08 |
| F1 | 1 | 0.466 0.708 0.794 | 7 | 7.642 | -0.642 | 14.35 | 1.51 |
| F2 | 1 | 0.249 0.935 0.152 | 7 | 7.819 | -0.819 | 17.61 | 1.61 |
| F3 | 1 | 0.754 0.395 0.675 | 7 | 7.637 | -0.637 | 20.51 | 1.70 |
| F4 | 1 | 0.611 0.520 0.393 | 7 | 7.685 | -0.685 | 16.10 | 1.57 |
| F5 | 1 | 0.321 0.978 0.664 | 7 | 7.721 | -0.721 | 15.01 | 1.53 |
| F6 | 1 | 0.278 0.332 0.511 | 7 | 7.747 | -0.747 | 15.78 | 1.56 |
| F7 | 1 | 0.359 0.832 0.425 | 7 | 7.745 | -0.745 | 15.78 | 1.56 |
| F8 | 1 | 0.322 0.200 0.294 | 7 | 7.721 | -0.721 | 13.69 | 1.48 |
| F9 | 1 | 0.434 0.523 0.607 | 7 | 7.684 | -0.684 | 14.00 | 1.49 |
| F10 | 1 | 0.845 0.643 0.048 | 7 | 7.819 | -0.819 | 20.50 | 1.70 |
| F11 | 1 | 0.937 0.417 0.441 | 7 | 7.675 | -0.675 | 14.49 | 1.51 |
| F12 | 1 | 0.699 0.688 0.527 | 7 | 7.715 | -0.715 | 12.88 | 1.45 |
| F13 | 1 | 0.047 0.772 0.372 | 7 | 7.733 | -0.733 | 13.62 | 1.48 |
| F14 | 1 | 0.896 0.933 0.153 | 7 | 7.818 | -0.818 | 21.50 | 1.72 |
| F15 | 1 | 0.024 0.225 0.058 | 7 | 7.818 | -0.818 | 17.11 | 1.60 |
| F16 | 1 | 0.946 0.118 0.298 | 7 | 7.835 | -0.835 | 14.48 | 1.51 |
| F17 | 1 | 0.180 0.511 0.895 | 7 | 7.822 | -0.822 | 17.47 | 1.61 |
| F18 | 1 | 0.958 0.814 0.823 | 7 | 7.828 | -0.828 | 18.99 | 1.65 |
| F19 | 1 | 0.679 0.236 0.536 | 7 | 7.707 | -0.707 | 12.46 | 1.44 |
| F20 | 1 | 0.038 0.694 0.592 | 7 | 7.726 | -0.726 | 14.98 | 1.53 |
| F21 | 1 | 0.614 0.017 0.434 | 7 | 7.732 | -0.732 | 14.16 | 1.50 |
| F22 | 1 | 0.037 0.051 0.527 | 7 | 7.737 | -0.737 | 14.71 | 1.52 |
| F23 | 1 | 0.348 0.524 0.275 | 7 | 7.718 | -0.718 | 13.64 | 1.48 |
| F24 | 1 | 0.152 0.454 0.163 | 7 | 7.648 | -0.648 | 16.02 | 1.56 |
| F25 | 1 | 0.630 0.292 0.183 | 7 | 7.665 | -0.665 | 15.70 | 1.55 |
| F26 | 1 | 0.444 0.222 0.056 | 7 | 7.653 | -0.653 | 20.15 | 1.69 |
| F27 | 1 | 0.465 0.550 0.040 | 7 | 7.651 | -0.651 | 16.04 | 1.56 |
| F28 | 1 | 0.855 0.516 0.853 | 7 | 7.824 | -0.824 | 20.22 | 1.69 |
| F29 | 1 | 0.193 0.944 0.906 | 7 | 7.668 | -0.668 | 17.30 | 1.60 |
| F30 | 1 | 0.669 0.922 0.685 | 7 | 7.710 | -0.710 | 12.79 | 1.45 |
| F31 | 1 | 0.546 0.889 0.921 | 7 | 7.656 | -0.656 | 16.36 | 1.57 |
| F32 | 1 | 0.396 0.164 0.782 | 7 | 7.645 | -0.645 | 17.97 | 1.62 |

For an error bar the charges were found again in r²SCAN with lighter settings: 500 eV, a 2×2×1 mesh, a grid of 90×96×144 points and no rVV10.

```
* Integrated atomic properties
# Integrable properties 1 to 4
# Id   cp   ncp   Name  Z   mult     Volume            Pop             Lap          electrons
  1    1    1      F    9   --   9.66533634E+01  9.74593550E+00  1.33536579E+00  7.63881120E+00
  2    2    2      F    9   --   1.16922265E+02  9.81987806E+00  1.73208461E+00  7.81654100E+00
  3    3    3      F    9   --   1.36917370E+02  9.88754422E+00 -4.53264101E-01  7.63879537E+00
  4    4    4      F    9   --   1.08638001E+02  9.70399660E+00  2.35817775E-01  7.68850707E+00
  5    5    5      F    9   --   1.01161476E+02  9.74135159E+00  4.22860947E-01  7.72565664E+00
  6    6    6      F    9   --   1.06513622E+02  9.73410284E+00 -6.42896285E-01  7.74702870E+00
  7    7    7      F    9   --   1.05756775E+02  9.75493577E+00  4.32781752E-02  7.74498012E+00
  8    8    8      F    9   --   9.24100986E+01  9.78528276E+00 -1.33398623E-01  7.72310680E+00
  9    9    9      F    9   --   9.46251750E+01  9.65731334E+00 -1.98304005E-01  7.68555688E+00
  10   10   10     F    9   --   1.39300964E+02  9.90180562E+00 -5.40753531E-01  7.81792663E+00
  11   11   11     F    9   --   9.81161341E+01  9.64535507E+00  1.55112100E-01  7.67528276E+00
  12   12   12     F    9   --   8.68968973E+01  1.01422874E+01  2.28327361E+00  7.71267750E+00
  13   13   13     F    9   --   9.20188876E+01  9.72982900E+00 -5.75193134E-02  7.73407156E+00
  14   14   14     F    9   --   1.43051110E+02  9.76552962E+00  1.19029802E+00  7.81557881E+00
  15   15   15     F    9   --   1.14810138E+02  9.77101468E+00 -3.55772445E-01  7.81565092E+00
  16   16   16     F    9   --   9.78422590E+01  9.87255070E+00 -2.10890249E+00  7.83508541E+00
  17   17   17     F    9   --   1.17438825E+02  1.01570396E+01 -8.42022716E-01  7.81946184E+00
  18   18   18     F    9   --   1.25795637E+02  9.81212044E+00  3.82601969E-03  7.82563918E+00
  19   19   19     F    9   --   8.37553342E+01  9.73252467E+00  1.68974963E+00  7.70380875E+00
  20   20   20     F    9   --   1.01709186E+02  9.62771368E+00  7.76313369E-02  7.72841306E+00
  21   21   21     F    9   --   9.52962687E+01  9.63154927E+00  4.70121699E-01  7.73283352E+00
  22   22   22     F    9   --   9.85573875E+01  9.84614598E+00 -7.33197051E-02  7.73682566E+00
  23   23   23     F    9   --   9.21016099E+01  9.64361936E+00  1.28161406E+00  7.72078898E+00
  24   24   24     F    9   --   1.08038761E+02  9.52876401E+00  2.06165090E+00  7.64626009E+00
  25   25   25     F    9   --   1.05451080E+02  9.64896111E+00 -1.07726552E+00  7.66330762E+00
  26   26   26     F    9   --   1.35797134E+02  9.69048532E+00  1.20871572E+00  7.65323103E+00
  27   27   27     F    9   --   1.08146318E+02  9.64368321E+00  1.50671246E-01  7.65008053E+00
  28   28   28     F    9   --   1.33820139E+02  9.81090001E+00  1.13365404E-01  7.82191580E+00
  29   29   29     F    9   --   1.14697514E+02  9.55662833E+00 -3.47919683E-03  7.66781417E+00
  30   30   30     F    9   --   8.62987931E+01  9.62559199E+00 -1.42869793E-01  7.71331859E+00
  31   31   31     F    9   --   1.09803462E+02  9.58603859E+00  1.78865982E-01  7.65633855E+00
  32   32   32     F    9   --   1.19443377E+02  9.54488375E+00  6.96781479E-01  7.64175778E+00
  33   33   33     Si   14  --   1.88539507E+01  1.10214889E+01  2.79416735E-01  7.08536835E-01
  34   34   34     Si   14  --   1.91787429E+01  1.02654804E+01  3.24735403E-01  7.10777620E-01
  35   35   35     Sc   21  --   5.57360575E+01  1.86254976E+01  2.47536499E-01  8.71322109E+00
  36   36   36     Sc   21  --   5.63420705E+01  1.79235765E+01 -1.49841731E-01  8.72422243E+00
  37   37   37     Sc   21  --   5.66031947E+01  1.78675835E+01  1.00024001E+00  8.71180694E+00
  38   38   38     As   33  --   3.44691241E+01  2.86188748E+01 -3.56418075E+00  1.17416246E+01
  39   39   39     As   33  --   3.50678144E+01  2.83727486E+01 -2.00845279E+00  1.17446818E+01
  40   40   40     As   33  --   3.52319037E+01  3.23302133E+01 -3.12087331E+00  1.17444356E+01
  41    --   --    ??   --  --   1.02442199E-01  1.40397705E-04 -7.20141719E-02  1.40591691E-04
  42    --   --    ??   --  --   3.51219009E-01  3.84356426E-04 -1.76370938E-01  3.83630573E-04
  43    --   --    ??   --  --   1.04474404E-01  7.24387340E-05 -1.05894414E-01  7.24574664E-05
  44    --   --    ??   --  --   1.55047448E-01  1.35929630E-04 -3.07834086E-01  1.35733874E-04
  45    --   --    ??   --  --   2.68509054E-01  1.98077383E-04 -5.88977248E-01  1.98712459E-04
  46    --   --    ??   --  --   7.05568393E-01  2.42995308E-04 -1.35383744E-01  2.43158103E-04
  47    --   --    ??   --  --   2.22391845E+00  5.71362894E-04  2.71723447E-02  5.69508186E-04
  48    --   --    ??   --  --   2.03449531E+00  5.76615629E-04 -2.86421804E-02  5.74495695E-04
  49    --   --    ??   --  --   1.01164656E+00  1.98744345E-04  4.00869927E-02  1.98540618E-04
  50    --   --    ??   --  --   3.14942940E-01  8.48667879E-05  2.78552632E-02  8.47113946E-05
  51    --   --    ??   --  --   2.50164921E+00  3.34886908E-04 -1.39928922E-01  3.36953310E-04
  52    --   --    ??   --  --   8.59463585E-01  1.56977144E-04 -6.94062046E-02  1.57191006E-04
  53    --   --    ??   --  --   2.61141527E+00  2.21766958E-04 -2.44048403E-02  2.21594984E-04
  54    --   --    ??   --  --   8.62227753E-01  1.00903800E-04 -3.36940666E-03  1.02204196E-04
  55    --   --    ??   --  --   2.50346436E-01  3.41218021E-05 -9.71965321E-02  3.44369232E-05
  56    --   --    ??   --  --   2.22836351E+00  1.77383428E-04 -5.55887552E-02  1.76973412E-04
------------------------------------------------------------------------------------------------
  Sum                            3.79585395E+03  4.76774457E+02  3.58629099E-12  3.09999990E+02
```

critic2 took 5.4 s, reading the grids included, with 16 threads (AMD EPYC).

Then they were found with those settings in the hybrid HSE06.

```
       N       E                     dE             d eps       ncg     rms          rms(c)
DAV:   1    -0.285603576939E+03   -0.28560E+03   -0.52022E+00  2284   0.169E+01    0.430E+00
DAV:   2    -0.285657753692E+03   -0.54177E-01   -0.51386E-01  2552   0.586E+00    0.331E+00
DAV:   3    -0.285647715952E+03    0.10038E-01   -0.39215E-02  2680   0.118E+00    0.248E+00
DAV:   4    -0.285642013564E+03    0.57024E-02   -0.29395E-03  1272   0.467E-01    0.184E+00
DAV:   5    -0.285638931910E+03    0.30817E-02   -0.31086E-03  1308   0.380E-01    0.136E+00
DAV:   6    -0.285637267863E+03    0.16640E-02   -0.99080E-04   932   0.337E-01    0.101E+00
DAV:   7    -0.285636388748E+03    0.87912E-03   -0.10461E-03   900   0.321E-01    0.746E-01
DAV:   8    -0.285635943780E+03    0.44497E-03   -0.85635E-04   840   0.307E-01    0.549E-01
DAV:   9    -0.285635732860E+03    0.21092E-03   -0.79995E-04   776   0.284E-01    0.403E-01
DAV:  10    -0.285635641920E+03    0.90940E-04   -0.66451E-04   752   0.273E-01    0.294E-01
DAV:  11    -0.285635612059E+03    0.29862E-04   -0.56663E-04   752   0.239E-01    0.214E-01
DAV:  12    -0.285635609214E+03    0.28444E-05   -0.44216E-04   752   0.225E-01    0.156E-01
DAV:  13    -0.285635617713E+03   -0.84985E-05   -0.35270E-04   752   0.189E-01    0.114E-01
DAV:  14    -0.285635629203E+03   -0.11491E-04   -0.26636E-04   752   0.175E-01
   1 F= -.28563563E+03 E0= -.28563563E+03  d E =-.397744E-13
```

```
* Integrated atomic properties
# Integrable properties 1 to 4
# Id   cp   ncp   Name  Z   mult     Volume            Pop             Lap          electrons
  1    1    1      F    9   --   9.67292447E+01  9.75454066E+00  1.34471679E+00  7.64789574E+00
  2    2    2      F    9   --   1.16946706E+02  9.81742173E+00  1.76217107E+00  7.81413401E+00
  3    3    3      F    9   --   1.37322843E+02  9.89671275E+00 -3.68458162E-01  7.64806882E+00
  4    4    4      F    9   --   1.08865094E+02  9.71531198E+00  1.79789181E-01  7.69978355E+00
  5    5    5      F    9   --   1.01300218E+02  9.75435404E+00  4.58328461E-01  7.73860175E+00
  6    6    6      F    9   --   1.06761697E+02  9.75176959E+00 -6.24721518E-01  7.76442990E+00
  7    7    7      F    9   --   1.05951405E+02  9.77274097E+00  3.81205617E-02  7.76244187E+00
  8    8    8      F    9   --   9.24827983E+01  9.79806352E+00 -1.44875171E-01  7.73599501E+00
  9    9    9      F    9   --   9.47285015E+01  9.66800895E+00 -1.95482515E-01  7.69625099E+00
  10   10   10     F    9   --   1.39203640E+02  9.89944437E+00 -5.34231830E-01  7.81547699E+00
  11   11   11     F    9   --   9.81531585E+01  9.65352358E+00  1.91923112E-01  7.68370529E+00
  12   12   12     F    9   --   8.68924843E+01  1.01505314E+01  2.32489650E+00  7.72125403E+00
  13   13   13     F    9   --   9.22590727E+01  9.74910265E+00 -5.57840213E-02  7.75296967E+00
  14   14   14     F    9   --   1.43199021E+02  9.76334188E+00  1.20350698E+00  7.81319744E+00
  15   15   15     F    9   --   1.14748406E+02  9.76844941E+00 -4.12172641E-01  7.81316741E+00
  16   16   16     F    9   --   9.78120749E+01  9.87180725E+00 -2.05785347E+00  7.83443862E+00
  17   17   17     F    9   --   1.17296312E+02  1.01543882E+01 -9.07218943E-01  7.81694685E+00
  18   18   18     F    9   --   1.25742358E+02  9.80953301E+00  6.62703736E-03  7.82286993E+00
  19   19   19     F    9   --   8.37463985E+01  9.74101740E+00  1.81104348E+00  7.71251437E+00
  20   20   20     F    9   --   1.02031922E+02  9.64802614E+00  3.11226506E-02  7.74827520E+00
  21   21   21     F    9   --   9.54985425E+01  9.65059342E+00  4.88454562E-01  7.75154048E+00
  22   22   22     F    9   --   9.87183404E+01  9.86478900E+00 -4.85142167E-02  7.75513495E+00
  23   23   23     F    9   --   9.20892288E+01  9.65553041E+00  1.24032236E+00  7.73272778E+00
  24   24   24     F    9   --   1.08263781E+02  9.53747121E+00  2.26723254E+00  7.65544730E+00
  25   25   25     F    9   --   1.05473130E+02  9.65720866E+00 -8.16974846E-01  7.67201430E+00
  26   26   26     F    9   --   1.36035716E+02  9.69924422E+00  1.30231782E+00  7.66245779E+00
  27   27   27     F    9   --   1.08191436E+02  9.65208323E+00  1.44487464E-01  7.65912469E+00
  28   28   28     F    9   --   1.33889854E+02  9.80844498E+00  1.06105972E-01  7.81929619E+00
  29   29   29     F    9   --   1.14973491E+02  9.56478396E+00  3.79462424E-02  7.67635783E+00
  30   30   30     F    9   --   8.64038314E+01  9.63837044E+00 -1.42557557E-01  7.72604797E+00
  31   31   31     F    9   --   1.09853454E+02  9.59426729E+00  1.80111568E-01  7.66496853E+00
  32   32   32     F    9   --   1.19692944E+02  9.55398313E+00  5.53640721E-01  7.65108791E+00
  33   33   33     Si   14  --   1.89398013E+01  1.10311634E+01  2.26305243E-01  7.17864237E-01
  34   34   34     Si   14  --   1.92620049E+01  1.02754964E+01  3.21790034E-01  7.20430813E-01
  35   35   35     Sc   21  --   5.52124212E+01  1.85725230E+01  2.26845798E-01  8.66104840E+00
  36   36   36     Sc   21  --   5.57619351E+01  1.78703362E+01 -1.29845644E-01  8.67179744E+00
  37   37   37     Sc   21  --   5.59770093E+01  1.78165271E+01  9.18440247E-01  8.66156407E+00
  38   38   38     As   33  --   3.39092987E+01  2.85759274E+01 -3.77204718E+00  1.16968785E+01
  39   39   39     As   33  --   3.44845373E+01  2.83294018E+01 -2.04618634E+00  1.16995235E+01
  40   40   40     As   33  --   3.46246330E+01  3.22863346E+01 -3.54835923E+00  1.16988476E+01
  41    --   --    ??   --  --   1.01804609E-01  1.27008321E-04 -6.85877079E-02  1.27848491E-04
  42    --   --    ??   --  --   3.43388480E-01  3.50557288E-04 -1.60196399E-01  3.51331091E-04
  43    --   --    ??   --  --   1.51075514E-01  1.27953443E-04 -3.01768472E-01  1.27679163E-04
  44    --   --    ??   --  --   2.69542337E-01  1.93188862E-04 -6.02312059E-01  1.93200535E-04
  45    --   --    ??   --  --   6.93814673E-01  2.37034786E-04 -1.25563450E-01  2.34560927E-04
  46    --   --    ??   --  --   2.22153892E+00  5.60178209E-04  1.13361950E-02  5.53154309E-04
  47    --   --    ??   --  --   2.03223616E+00  5.64824788E-04 -2.07669569E-02  5.58798016E-04
  48    --   --    ??   --  --   9.74136343E-01  1.84593336E-04  4.63027727E-02  1.80356265E-04
  49    --   --    ??   --  --   4.07474814E-01  1.26518270E-04  2.39146422E-02  1.25959076E-04
  50    --   --    ??   --  --   2.49355301E+00  3.25647645E-04 -1.39484123E-01  3.18210658E-04
  51    --   --    ??   --  --   7.87641548E-01  1.44302740E-04 -4.30757750E-02  1.41579408E-04
  52    --   --    ??   --  --   2.61612181E+00  2.17732296E-04 -2.51516161E-02  2.07569331E-04
  53    --   --    ??   --  --   8.50632777E-01  9.70547549E-05 -3.23703456E-03  9.47012638E-05
  54    --   --    ??   --  --   2.51120775E-01  3.26569354E-05 -9.81105075E-02  3.21054167E-05
  55    --   --    ??   --  --   2.23112223E+00  1.74386536E-04 -5.42626288E-02  1.65526742E-04
------------------------------------------------------------------------------------------------
  Sum                            3.79585395E+03  4.76776033E+02 -2.93140512E-13  3.09999990E+02
```

The error bar is the root of the sum of the squares of the two changes in each element's mean. It covers the settings and the choice between these two functionals, and not the choice of how to divide space.

| Element | First run (e) | Lighter settings (e) | HSE06 (e) | ± |
| --- | --- | --- | --- | --- |
| Sc | +2.281 | +2.284 | +2.335 | 0.052 |
| Si | +3.297 | +3.290 | +3.281 | 0.011 |
| As | +3.256 | +3.256 | +3.302 | 0.045 |
| F | -0.725 | -0.725 | -0.733 | 0.008 |

Hirshfeld's rule divides space otherwise. It shares the density at each point among the atoms in proportion to their free, neutral densities, and usually gives smaller charges. Here it was applied to the smooth valence density of the first run.

```
* Integrated atomic properties
# Integrable properties 1 to 4
# Id   cp   ncp   Name  Z   mult     Volume            Pop             Lap          electrons
  1    1    1      F    9   --   7.69956946E+01  9.18243284E+00 -1.67851320E+00  7.16891994E+00
  2    2    2      F    9   --   8.23385340E+01  9.16499000E+00 -2.17321866E+00  7.12880873E+00
  3    3    3      F    9   --   1.00932345E+02  9.10680964E+00 -1.69935611E+00  7.15675817E+00
  4    4    4      F    9   --   7.65408503E+01  9.13859891E+00 -2.11786686E+00  7.14775164E+00
  5    5    5      F    9   --   6.57782009E+01  9.11969295E+00 -2.28244102E+00  7.16607417E+00
  6    6    6      F    9   --   6.64660691E+01  9.25002087E+00 -2.15529126E+00  7.23614709E+00
  7    7    7      F    9   --   6.56250010E+01  9.28025546E+00 -2.19465844E+00  7.22912946E+00
  8    8    8      F    9   --   6.25230919E+01  9.24260326E+00 -2.29302138E+00  7.17010143E+00
  9    9    9      F    9   --   6.89578632E+01  9.18489814E+00 -2.14863363E+00  7.14156407E+00
  10   10   10     F    9   --   9.65340996E+01  9.17421754E+00 -2.08687286E+00  7.14641133E+00
  11   11   11     F    9   --   7.06382042E+01  9.14472217E+00 -1.99552793E+00  7.15131539E+00
  12   12   12     F    9   --   6.03011014E+01  9.06035812E+00 -2.27465454E+00  7.14367698E+00
  13   13   13     F    9   --   6.32574044E+01  9.18948179E+00 -2.14298630E+00  7.22839707E+00
  14   14   14     F    9   --   9.65787192E+01  9.12716466E+00 -2.14354528E+00  7.12718860E+00
  15   15   15     F    9   --   7.93131408E+01  9.15840297E+00 -2.19874314E+00  7.12595281E+00
  16   16   16     F    9   --   6.56689536E+01  9.12823063E+00 -2.54108422E+00  7.10434176E+00
  17   17   17     F    9   --   8.29463722E+01  9.12618787E+00 -2.09782785E+00  7.14744727E+00
  18   18   18     F    9   --   8.60181724E+01  9.13427607E+00 -2.16334966E+00  7.14534331E+00
  19   19   19     F    9   --   6.04098599E+01  9.10912442E+00 -2.20551020E+00  7.14851759E+00
  20   20   20     F    9   --   6.71737509E+01  9.29496494E+00 -2.08835003E+00  7.23201567E+00
  21   21   21     F    9   --   6.36513347E+01  9.19548668E+00 -2.10945425E+00  7.23560839E+00
  22   22   22     F    9   --   6.40520499E+01  9.25485277E+00 -2.17369190E+00  7.22690217E+00
  23   23   23     F    9   --   6.30524304E+01  9.15583344E+00 -2.26962047E+00  7.16536230E+00
  24   24   24     F    9   --   8.22060393E+01  9.11984683E+00 -1.72534125E+00  7.17113438E+00
  25   25   25     F    9   --   7.71920566E+01  9.17011362E+00 -1.86748415E+00  7.16944607E+00
  26   26   26     F    9   --   9.91011584E+01  9.20406566E+00 -1.70567445E+00  7.17292358E+00
  27   27   27     F    9   --   8.21742635E+01  9.12284497E+00 -1.71871620E+00  7.17005434E+00
  28   28   28     F    9   --   9.24950208E+01  9.12912286E+00 -2.10316718E+00  7.14612992E+00
  29   29   29     F    9   --   8.25449368E+01  9.22443637E+00 -1.85863338E+00  7.16727907E+00
  30   30   30     F    9   --   6.09486260E+01  9.10479529E+00 -2.26176618E+00  7.16423604E+00
  31   31   31     F    9   --   8.47006415E+01  9.16317622E+00 -1.75444165E+00  7.16622399E+00
  32   32   32     F    9   --   9.01562720E+01  9.13903436E+00 -1.68736666E+00  7.17046239E+00
  33   33   33     Si   14  --   1.68278623E+02  1.34849232E+01  8.88919877E+00  3.46926149E+00
  34   34   34     Si   14  --   1.87548150E+02  1.32334497E+01  8.85517351E+00  3.48397319E+00
  35   35   35     Sc   21  --   1.73621319E+02  2.00007429E+01  7.44401413E+00  1.03962280E+01
  36   36   36     Sc   21  --   1.93808918E+02  1.97699776E+01  7.31115887E+00  1.03934439E+01
  37   37   37     Sc   21  --   2.04513646E+02  1.96917077E+01  7.22521386E+00  1.03630944E+01
  38   38   38     As   33  --   1.33264802E+02  3.13119127E+01  8.70172365E+00  1.41683654E+01
  39   39   39     As   33  --   1.45574011E+02  3.73445530E+01  8.71844430E+00  1.41771636E+01
  40   40   40     As   33  --   1.51972221E+02  3.16251301E+01  8.77188324E+00  1.41768444E+01
------------------------------------------------------------------------------------------------
  Sum                            3.79585395E+03  4.79763439E+02 -3.76250142E-11  3.10000000E+02
```

critic2 took 10.7 s, reading the grids included, with 16 threads (AMD EPYC).

| Element | Valence | Mean N | Hirshfeld charge (e) | Bader charge (e) |
| --- | --- | --- | --- | --- |
| Sc | 11 | 10.384 | +0.616 | +2.281 |
| Si | 4 | 3.477 | +0.523 | +3.297 |
| As | 15 | 14.174 | +0.826 | +3.256 |
| F | 7 | 7.168 | -0.168 | -0.725 |

The nominal charges are oxidation states that were assumed with the composition, and not calculated, so they need not be this structure's. Against them the mean Bader charges are Sc +2.28 for +3 (76%), Si +3.30 for +4 (82%), As +3.26 for +5 (65%) and F -0.73 for -1 (73%).

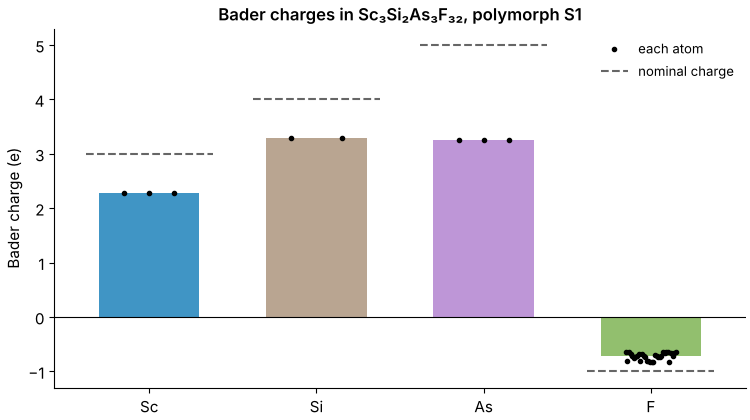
The Bader charge of each atom (dots) and each element's mean (bars), with the assumed nominal charges (dashed).

Neighbours are pairs with no third atom in the sphere that they span, and within 1.2 times either atom's nearest distance, with each distance scaled by the two covalent radii. A contact with under a fifth of the density of the densest one between the same elements is left out, as is one whose line dips twice. Along each pair's straight line the density of all electrons was interpolated, and its least value found. That lies close to the bond critical point of an unbent bond. It is low where closed shells touch, and higher where electrons are shared. Its place divides the distance into two radii.

| Pair | Distance (Å) | In the cell | Least density (e/Å³) | First radius (Å) | Second radius (Å) |
| --- | --- | --- | --- | --- | --- |
| Si1–F14 | 1.554 | 1 | 1.178 | 0.65 | 0.90 |
| Si1–F15 | 1.555 | 1 | 1.173 | 0.65 | 0.90 |
| Si1–F2 | 1.556 | 1 | 1.170 | 0.65 | 0.90 |
| Si2–F10 | 1.560 | 1 | 1.153 | 0.66 | 0.90 |
| Si2–F28 | 1.562 | 1 | 1.150 | 0.66 | 0.91 |
| Si2–F17 | 1.562 | 1 | 1.147 | 0.66 | 0.91 |
| Si2–F18 | 1.566 | 1 | 1.131 | 0.66 | 0.91 |
| Si1–F16 | 1.601 | 1 | 1.015 | 0.67 | 0.93 |
| As1–F3 | 1.686 | 1 | 1.288 | 0.81 | 0.88 |
| As3–F27 | 1.687 | 1 | 1.280 | 0.81 | 0.88 |
| As3–F26 | 1.692 | 1 | 1.264 | 0.81 | 0.88 |
| As2–F31 | 1.693 | 1 | 1.260 | 0.81 | 0.88 |
| As2–F1 | 1.695 | 1 | 1.260 | 0.81 | 0.88 |
| As2–F32 | 1.701 | 1 | 1.243 | 0.82 | 0.88 |
| As3–F24 | 1.702 | 1 | 1.239 | 0.82 | 0.89 |
| As2–F29 | 1.705 | 1 | 1.219 | 0.82 | 0.89 |
| As1–F11 | 1.713 | 1 | 1.196 | 0.81 | 0.91 |
| As3–F25 | 1.713 | 1 | 1.198 | 0.81 | 0.91 |
| As1–F19 | 1.748 | 1 | 1.083 | 0.82 | 0.93 |
| As1–F12 | 1.763 | 1 | 1.038 | 0.83 | 0.93 |
| As1–F4 | 1.783 | 1 | 1.010 | 0.84 | 0.94 |
| As1–F9 | 1.786 | 1 | 1.001 | 0.84 | 0.95 |
| As3–F23 | 1.844 | 1 | 0.833 | 0.87 | 0.98 |
| As2–F30 | 1.855 | 1 | 0.809 | 0.87 | 0.98 |
| As2–F5 | 1.880 | 1 | 0.767 | 0.88 | 1.00 |
| As3–F8 | 1.886 | 1 | 0.756 | 0.89 | 1.00 |
| Sc2–F20 | 1.988 | 1 | 0.591 | 1.01 | 0.97 |
| Sc3–F21 | 1.992 | 1 | 0.561 | 1.02 | 0.98 |
| Sc1–F13 | 1.996 | 1 | 0.578 | 1.02 | 0.98 |
| Sc1–F22 | 1.996 | 1 | 0.557 | 1.02 | 0.98 |
| Sc2–F7 | 1.999 | 1 | 0.554 | 1.02 | 0.98 |
| Sc3–F6 | 2.005 | 1 | 0.541 | 1.02 | 0.98 |
| Sc3–F22 | 2.010 | 1 | 0.533 | 1.03 | 0.98 |
| Sc3–F7 | 2.014 | 1 | 0.529 | 1.03 | 0.99 |
| Sc1–F21 | 2.019 | 1 | 0.525 | 1.03 | 0.99 |
| Sc2–F6 | 2.019 | 1 | 0.521 | 1.03 | 0.99 |
| Sc1–F30 | 2.038 | 1 | 0.472 | 1.04 | 1.00 |
| Sc3–F8 | 2.048 | 1 | 0.462 | 1.04 | 1.00 |
| Sc3–F5 | 2.053 | 1 | 0.453 | 1.05 | 1.01 |
| Sc2–F23 | 2.058 | 1 | 0.441 | 1.05 | 1.01 |
| Sc2–F13 | 2.074 | 1 | 0.460 | 1.04 | 1.04 |
| Sc1–F20 | 2.098 | 1 | 0.437 | 1.05 | 1.05 |
| Sc2–F9 | 2.266 | 1 | 0.267 | 1.13 | 1.13 |
| Sc2–F4 | 2.280 | 1 | 0.257 | 1.14 | 1.14 |
| Sc1–F12 | 2.332 | 1 | 0.199 | 1.17 | 1.17 |
| Sc1–F19 | 2.428 | 1 | 0.153 | 1.21 | 1.21 |
| Sc1–F16 | 2.480 | 1 | 0.137 | 1.22 | 1.26 |

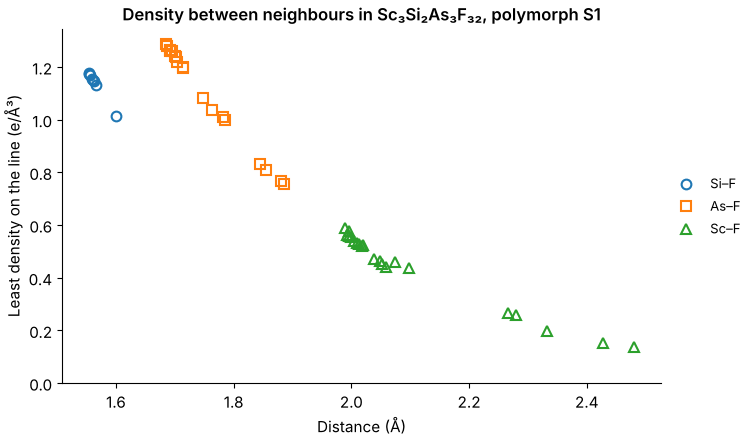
The least electron density on the straight line between each pair of neighbours, against their distance.

This is the density in e/Å³ along the densest contact of each pair of elements, against the share of the way from the first atom to the second.

| Share | Si–F, 1.55 Å | As–F, 1.69 Å | Sc–F, 1.99 Å |
| --- | --- | --- | --- |
| 0.15 | 39.1 | 72.7 | 12 |
| 0.20 | 17.1 | 34.5 | 7.48 |
| 0.25 | 7.02 | 14.1 | 5.39 |
| 0.30 | 3.04 | 5.8 | 3.36 |
| 0.35 | 1.61 | 2.73 | 1.93 |
| 0.40 | 1.21 | 1.65 | 1.11 |
| 0.45 | 1.21 | 1.32 | 0.714 |
| 0.50 | 1.43 | 1.31 | 0.591 |
| 0.55 | 1.81 | 1.51 | 0.655 |
| 0.60 | 2.39 | 1.91 | 0.896 |
| 0.65 | 3.25 | 2.54 | 1.38 |
| 0.70 | 4.52 | 3.56 | 2.23 |
| 0.75 | 6.32 | 5.13 | 3.7 |
| 0.80 | 8.65 | 7.31 | 6.09 |
| 0.85 | 11.8 | 10.1 | 9.53 |

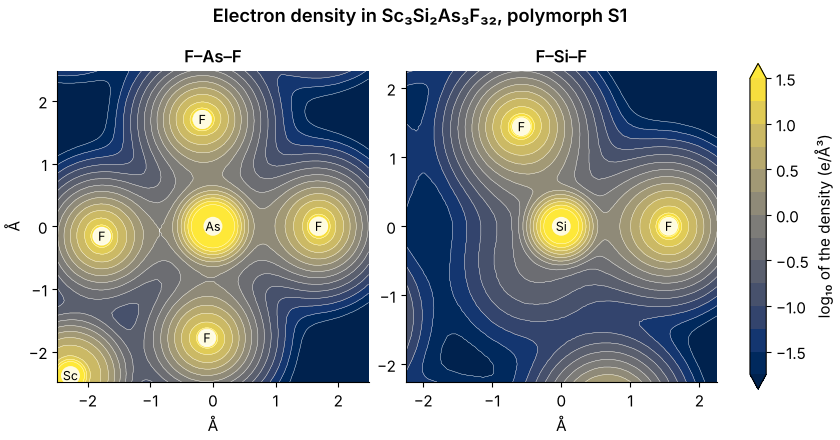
The density of all electrons in planes through F–As–F and F–Si–F, with contours a quarter of a decade apart. Atoms within 0.35 Å of a plane are labelled.

The electron localisation function, ELF, is near 1 where electrons pair, 0.5 in a uniform gas, and near 0 between closed shells. It was found from the smooth valence orbitals on a grid of 48×48×70 points, so it is only qualitative near a nucleus, and means nothing inside the cores. These are its values along the same lines.

| Share | Si–F | As–F | Sc–F |
| --- | --- | --- | --- |
| 0.25 | 0.29 | 0.38 | 0.86 |
| 0.30 | 0.47 | 0.47 | 0.84 |
| 0.35 | 0.63 | 0.58 | 0.73 |
| 0.40 | 0.72 | 0.65 | 0.43 |
| 0.45 | 0.78 | 0.69 | 0.19 |
| 0.50 | 0.81 | 0.71 | 0.14 |
| 0.55 | 0.82 | 0.73 | 0.27 |
| 0.60 | 0.83 | 0.76 | 0.54 |
| 0.65 | 0.81 | 0.77 | 0.76 |
| 0.70 | 0.78 | 0.76 | 0.82 |
| 0.75 | 0.72 | 0.71 | 0.82 |

| Pair | Mean ELF where the density is least |
| --- | --- |
| Si–F | 0.75 |
| As–F | 0.63 |
| Sc–F | 0.10 |

Only the outer shell of Si counts in this ELF, which raises it beside that element even where a bond is ionic. A high value there doesn't show covalent bonding.

Its maxima above 0.6 that lie over 0.45 Å from every nucleus mark bonding pairs, lone pairs, or the closed outer shell of an anion or a cation. One this close to a heavy atom can lie inside its core. In a void with almost no density the function is unreliable. Those over 0.5 Å beyond the nearest atom's covalent radius aren't listed. This is the highest beside each site.

| Nearest site | ELF | Fractional position | Distance (Å) | Next nearest | Its distance (Å) |
| --- | --- | --- | --- | --- | --- |
| Sc1 | 0.89 | 0.812 0.875 0.500 | 0.55 | F21 | 1.78 |
| Sc2 | 0.88 | 0.229 0.562 0.443 | 0.54 | F6 | 1.74 |
| Sc3 | 0.88 | 0.333 0.021 0.514 | 0.53 | F5 | 1.61 |
| F4 | 0.87 | 0.667 0.479 0.357 | 0.55 | As1 | 2.01 |
| F9 | 0.87 | 0.417 0.500 0.657 | 0.53 | As1 | 2.05 |
| F3 | 0.87 | 0.729 0.333 0.700 | 0.54 | As1 | 1.94 |
| F1 | 0.87 | 0.396 0.688 0.814 | 0.55 | As2 | 1.94 |
| F32 | 0.87 | 0.354 0.188 0.829 | 0.55 | As2 | 1.93 |
| F24 | 0.87 | 0.125 0.500 0.200 | 0.56 | As3 | 1.90 |
| F26 | 0.87 | 0.375 0.229 0.043 | 0.55 | As3 | 1.95 |
| F31 | 0.87 | 0.542 0.958 0.929 | 0.55 | As2 | 1.90 |
| F27 | 0.86 | 0.542 0.521 0.014 | 0.55 | As3 | 1.90 |
| F25 | 0.86 | 0.625 0.312 0.229 | 0.55 | As3 | 1.95 |
| F19 | 0.86 | 0.604 0.250 0.529 | 0.55 | As1 | 1.94 |
| F29 | 0.86 | 0.188 0.875 0.929 | 0.54 | As2 | 1.95 |
| F12 | 0.86 | 0.625 0.729 0.529 | 0.53 | As1 | 1.99 |
| F11 | 0.86 | 0.938 0.396 0.400 | 0.52 | As1 | 1.93 |
| F16 | 0.86 | 0.896 0.188 0.300 | 0.55 | Si1 | 1.91 |
| F5 | 0.86 | 0.292 0.917 0.671 | 0.56 | As2 | 2.07 |
| F23 | 0.86 | 0.292 0.583 0.257 | 0.56 | As3 | 2.00 |
| F30 | 0.86 | 0.708 0.958 0.700 | 0.54 | As2 | 2.08 |
| F8 | 0.86 | 0.312 0.146 0.271 | 0.56 | As3 | 2.10 |
| F2 | 0.86 | 0.312 0.958 0.114 | 0.56 | Si1 | 1.90 |
| F17 | 0.86 | 0.208 0.438 0.914 | 0.55 | Si2 | 1.95 |
| F14 | 0.86 | 0.917 0.875 0.129 | 0.54 | Si1 | 1.94 |
| F15 | 0.86 | 0.083 0.229 0.014 | 0.54 | Si1 | 1.90 |
| F10 | 0.86 | 0.875 0.646 0.086 | 0.54 | Si2 | 1.94 |
| F18 | 0.86 | 0.896 0.875 0.829 | 0.54 | Si2 | 1.93 |
| F28 | 0.86 | 0.896 0.479 0.814 | 0.53 | Si2 | 1.89 |
| F20 | 0.86 | 0.021 0.667 0.643 | 0.54 | Sc2 | 2.37 |
| F7 | 0.85 | 0.438 0.812 0.400 | 0.54 | Sc2 | 2.19 |
| F13 | 0.85 | 0.062 0.812 0.329 | 0.51 | F2 | 2.21 |
| F22 | 0.85 | 0.000 0.125 0.529 | 0.55 | Sc3 | 2.14 |
| F6 | 0.85 | 0.292 0.312 0.557 | 0.54 | Sc3 | 2.14 |
| F21 | 0.85 | 0.625 0.083 0.400 | 0.57 | Sc3 | 2.15 |

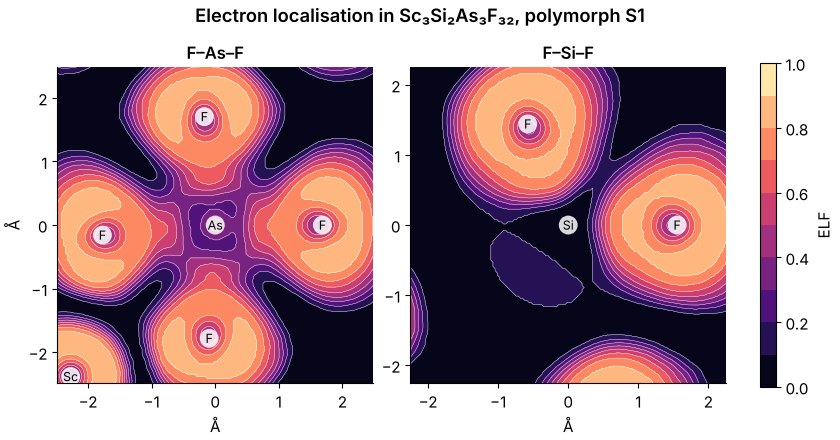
The electron localisation function of the valence electrons in planes through F–As–F and F–Si–F. Atoms within 0.35 Å of a plane are labelled, and values inside their cores mean nothing. Any specks or ragged edges where the density is low are numerical noise.

VASP averages an electron's electrostatic energy in the smooth density over a small sphere round each nucleus. Between atoms of one element, a lower energy tends to bind the core electrons more tightly. It isn't a core level, which also feels exchange and correlation, and the true shape of the atom's own shells inside its sphere. So calculated core levels can split by more or less. These are VASP's values in eV, with the atoms in order of atomic number.

```
 average (electrostatic) potential at core
       1-122.0207       2-122.3185       3-122.3965       4-122.9633       5-122.8442
       6-122.1980       7-122.0933       8-122.8531       9-122.9922      10-121.7296
      11-122.6422      12-122.9918      13-122.0027      14-122.3302      15-122.3480
      16-123.1569      17-121.7071      18-121.7936      19-122.8678      20-121.7740
      21-122.1458      22-122.2459      23-122.8403      24-122.0675      25-122.1991
      26-121.9889      27-121.9829      28-121.7367      29-122.1663      30-122.8937
      31-122.0027      32-122.0837      33 -92.5828      34 -91.7567      35-108.2945
      36-108.0886      37-108.0333      38 -44.3923      39 -43.8936      40 -43.8757
```

| Site | Energy at the core (eV) | Below the element's mean (eV) | Madelung potential of the Bader charges (V) | Of the nominal charges (V) |
| --- | --- | --- | --- | --- |
| Sc1 | -108.294 | +0.16 | -20.43 | -27.27 |
| Sc2 | -108.089 | -0.05 | -20.04 | -26.82 |
| Sc3 | -108.033 | -0.11 | -20.73 | -27.52 |
| Si1 | -92.583 | +0.41 | -33.42 | -41.22 |
| Si2 | -91.757 | -0.41 | -34.72 | -42.89 |
| As1 | -44.392 | +0.34 | -30.93 | -46.43 |
| As2 | -43.894 | -0.16 | -31.60 | -47.78 |
| As3 | -43.876 | -0.18 | -31.62 | -47.74 |
| F1 | -122.021 | -0.30 | +9.35 | +15.16 |
| F2 | -122.319 | -0.01 | +13.34 | +15.62 |
| F3 | -122.397 | +0.07 | +9.37 | +15.32 |
| F4 | -122.963 | +0.64 | +11.63 | +17.67 |
| F5 | -122.844 | +0.52 | +12.26 | +17.70 |
| F6 | -122.198 | -0.13 | +11.34 | +14.96 |
| F7 | -122.093 | -0.23 | +11.23 | +14.66 |
| F8 | -122.853 | +0.53 | +12.45 | +17.89 |
| F9 | -122.992 | +0.67 | +11.57 | +17.40 |
| F10 | -121.730 | -0.59 | +11.79 | +13.56 |
| F11 | -122.642 | +0.32 | +11.13 | +17.25 |
| F12 | -122.992 | +0.67 | +12.57 | +18.50 |
| F13 | -122.003 | -0.32 | +11.29 | +14.69 |
| F14 | -122.330 | +0.01 | +12.98 | +15.08 |
| F15 | -122.348 | +0.02 | +13.44 | +15.66 |
| F16 | -123.157 | +0.83 | +14.82 | +17.49 |
| F17 | -121.707 | -0.62 | +12.20 | +14.11 |
| F18 | -121.794 | -0.53 | +12.65 | +14.66 |
| F19 | -122.868 | +0.54 | +12.07 | +18.05 |
| F20 | -121.774 | -0.55 | +10.41 | +13.62 |
| F21 | -122.146 | -0.18 | +10.88 | +14.41 |
| F22 | -122.246 | -0.08 | +11.03 | +14.53 |
| F23 | -122.840 | +0.52 | +12.18 | +17.70 |
| F24 | -122.067 | -0.26 | +9.75 | +15.52 |
| F25 | -122.199 | -0.13 | +10.51 | +16.30 |
| F26 | -121.989 | -0.34 | +9.42 | +15.04 |
| F27 | -121.983 | -0.34 | +9.41 | +15.11 |
| F28 | -121.737 | -0.59 | +12.14 | +13.97 |
| F29 | -122.166 | -0.16 | +10.52 | +16.16 |
| F30 | -122.894 | +0.57 | +12.17 | +17.72 |
| F31 | -122.003 | -0.32 | +9.44 | +14.91 |
| F32 | -122.084 | -0.24 | +9.40 | +15.21 |

The Madelung potentials are Ewald sums over point charges at the other nuclei. A higher one binds electrons more tightly, but it leaves out the atom's own charge and the shapes of its neighbours, so it need not follow small shifts. Their energy, E = ½ Σ qV, is -11.72 eV per atom with the Bader charges and -22.46 with the nominal ones.
